# The vibrations under pressure: Na4SrTe2F2, polymorph F1

The nominal charges in Na4SrTe2F2 are Na +1, Sr +2, Te -2 and F -1.

The state of this polymorph that was run is F1-1.

The modes are from r²SCAN+rVV10, in our DFT code.

Pressure shortens bonds and usually raises their frequencies, and a mode that falls instead may point to a coming distortion. The elastic constants and the atoms' shifts under strain, from strained cells, gave the cell and the atoms for a small pressure of each sign. Each of those cells then had its force constants calculated as the relaxed one had, by displacements of 0.015 Å in r²SCAN+rVV10, in our DFT code.

## The squeezed cell

Its vectors, as rows in Å, are:

```
  4.5442    0.0000    0.0000
  0.0000    0.0000    6.5916
  2.2721  -13.0855    0.0000
```

It returned this stress in GPa, positive in tension:

```
-0.4634   0.0000   0.0000
 0.0000  -0.4637   0.0000
 0.0000   0.0000  -0.4613
```

So its pressure is +0.4600 GPa from the relaxed cell's 0.0028, at a volume -1.20% from it. The largest force left on an atom is 1.5 meV/Å. Its displaced cells returned these forces in eV/Å, with the shifts in Å:

```
at rest
F1 0.00000 -0.00099 0.00000
F2 0.00000 0.00099 0.00000
F3 0.00000 -0.00129 0.00000
F4 0.00000 0.00129 0.00000
Na1 0.00000 -0.00056 0.00143
Na2 0.00000 0.00056 0.00143
Na3 0.00000 0.00066 0.00000
Na4 0.00000 -0.00066 0.00000
Na5 0.00000 0.00000 0.00000
Na6 0.00000 0.00000 0.00000
Na7 0.00000 -0.00056 -0.00143
Na8 0.00000 0.00056 -0.00143
Sr1 0.00000 -0.00052 0.00000
Sr2 0.00000 0.00052 0.00000
Te1 0.00001 -0.00091 0.00000
Te2 -0.00001 0.00091 0.00000
Te3 -0.00003 -0.00041 0.00000
Te4 0.00003 0.00041 0.00000

F1 moved by 0.00230 -0.01324 0.00667
F1 -0.00999 0.06420 -0.02462
F2 0.00001 0.00070 0.00001
F3 0.00006 -0.00573 0.00002
F4 0.00000 0.00072 0.00043
Na1 0.00040 -0.00941 -0.00137
Na2 -0.00001 0.00241 0.00276
Na3 0.00004 0.00446 -0.00006
Na4 0.00000 -0.00059 -0.00010
Na5 -0.00004 0.00232 0.00142
Na6 -0.00004 0.00242 -0.00141
Na7 0.00039 -0.02276 0.01850
Na8 0.00000 0.00241 -0.00276
Sr1 0.00733 -0.02249 0.00392
Sr2 0.00000 0.00071 -0.00068
Te1 -0.00001 -0.00493 -0.00018
Te2 0.00086 -0.00740 -0.00080
Te3 0.00015 -0.01240 -0.00080
Te4 0.00086 0.00537 0.00572

F1 moved by -0.00230 0.01324 -0.00667
F1 0.01063 -0.06475 0.02243
F2 0.00000 0.00126 -0.00001
F3 -0.00006 0.00315 -0.00002
F4 0.00000 0.00187 -0.00042
Na1 -0.00043 0.00833 0.00416
Na2 0.00000 -0.00128 0.00009
Na3 -0.00004 -0.00314 0.00006
Na4 0.00000 -0.00074 0.00010
Na5 0.00003 -0.00233 -0.00141
Na6 0.00003 -0.00242 0.00140
Na7 -0.00044 0.01999 -0.01929
Na8 0.00001 -0.00129 -0.00010
Sr1 -0.00793 0.02150 -0.00376
Sr2 0.00000 0.00038 0.00070
Te1 0.00003 0.00311 0.00019
Te2 -0.00084 0.00917 0.00077
Te3 -0.00020 0.01175 0.00085
Te4 -0.00080 -0.00456 -0.00574

F3 moved by 0.00230 -0.01324 0.00667
F1 0.00006 -0.00542 0.00002
F2 0.00000 0.00042 0.00043
F3 -0.00968 0.05071 -0.02454
F4 0.00000 0.00074 0.00030
Na1 -0.00003 0.00167 0.00013
Na2 0.00052 -0.01206 0.00940
Na3 0.00551 -0.00863 0.00297
Na4 0.00000 -0.00059 -0.00007
Na5 0.00055 -0.01021 0.00534
Na6 0.00055 -0.00703 0.00095
Na7 -0.00002 0.00159 -0.00012
Na8 0.00053 -0.00679 -0.00110
Sr1 -0.00003 0.00591 -0.00005
Sr2 0.00002 0.00216 -0.00005
Te1 0.00103 0.00442 0.00733
Te2 0.00047 -0.00645 -0.00046
Te3 0.00049 -0.00743 -0.00042
Te4 0.00003 -0.00301 -0.00006

F3 moved by -0.00230 0.01324 -0.00667
F1 -0.00006 0.00346 -0.00002
F2 0.00000 0.00157 -0.00042
F3 0.00970 -0.05320 0.02445
F4 0.00000 0.00182 -0.00032
Na1 0.00002 -0.00278 0.00273
Na2 -0.00054 0.01193 -0.00526
Na3 -0.00552 0.00994 -0.00297
Na4 0.00000 -0.00071 0.00008
Na5 -0.00053 0.01137 -0.00652
Na6 -0.00054 0.00713 -0.00083
Na7 0.00002 -0.00271 -0.00274
Na8 -0.00053 0.00781 -0.00188
Sr1 0.00002 -0.00696 0.00005
Sr2 -0.00002 -0.00113 0.00004
Te1 -0.00101 -0.00624 -0.00733
Te2 -0.00051 0.00831 0.00049
Te3 -0.00053 0.00656 0.00039
Te4 0.00003 0.00384 0.00006

Na1 moved by 0.00257 -0.01478 0.00000
F1 0.00048 -0.01753 -0.01332
F2 0.00000 0.00305 -0.00001
F3 -0.00002 0.00115 -0.00009
F4 0.00059 -0.00979 -0.00554
Na1 -0.00490 0.05164 0.02460
Na2 0.00000 -0.00122 0.00077
Na3 -0.00001 -0.00133 0.00004
Na4 0.00109 -0.00117 -0.00419
Na5 -0.00017 -0.00960 0.00018
Na6 0.00001 -0.00257 -0.00033
Na7 -0.00027 0.00725 -0.00089
Na8 0.00000 -0.00124 -0.00078
Sr1 0.00085 -0.00557 -0.00526
Sr2 0.00001 -0.00505 0.00053
Te1 0.00001 0.00284 0.00011
Te2 0.00131 -0.00720 0.00219
Te3 -0.00004 0.00305 0.00014
Te4 0.00108 -0.00669 0.00186

Na1 moved by -0.00257 0.01478 0.00000
F1 -0.00044 0.01623 0.01436
F2 0.00001 -0.00107 0.00001
F3 0.00002 -0.00373 0.00008
F4 -0.00060 0.01174 0.00484
Na1 0.00488 -0.05271 -0.02211
Na2 0.00000 0.00234 0.00208
Na3 0.00002 0.00265 -0.00004
Na4 -0.00105 -0.00011 0.00414
Na5 0.00016 0.00942 -0.00017
Na6 -0.00001 0.00258 0.00033
Na7 0.00028 -0.00836 -0.00196
Na8 0.00000 0.00236 -0.00208
Sr1 -0.00089 0.00453 0.00536
Sr2 -0.00001 0.00613 -0.00055
Te1 0.00000 -0.00466 -0.00010
Te2 -0.00121 0.00893 -0.00206
Te3 -0.00001 -0.00388 -0.00015
Te4 -0.00113 0.00763 -0.00199

Na1 moved by 0.00000 0.00000 0.01500
F1 0.00000 0.01190 0.01872
F2 0.00000 0.00250 0.00001
F3 0.00000 0.00019 0.00001
F4 0.00000 0.00486 0.00833
Na1 0.00000 -0.02454 -0.05589
Na2 0.00000 -0.00011 0.00183
Na3 0.00000 -0.00052 -0.00001
Na4 0.00000 0.00466 0.00229
Na5 0.00000 0.00012 -0.00336
Na6 0.00000 0.00030 0.00263
Na7 0.00000 -0.00001 0.01596
Na8 0.00000 -0.00011 -0.00183
Sr1 0.00000 0.00748 0.00205
Sr2 0.00000 -0.00191 0.00004
Te1 0.00001 -0.00056 -0.00003
Te2 -0.00001 -0.00206 0.00489
Te3 -0.00003 -0.00044 -0.00003
Te4 0.00003 -0.00173 0.00438

Na1 moved by 0.00000 0.00000 -0.01500
F1 0.00000 -0.01263 -0.01753
F2 0.00000 -0.00053 -0.00001
F3 0.00000 -0.00277 -0.00001
F4 0.00000 -0.00300 -0.00899
Na1 0.00000 0.02288 0.05823
Na2 0.00000 0.00123 0.00102
Na3 0.00000 0.00183 0.00001
Na4 0.00000 -0.00602 -0.00226
Na5 0.00000 -0.00008 0.00335
Na6 0.00000 -0.00031 -0.00263
Na7 0.00000 -0.00110 -0.01883
Na8 0.00000 0.00122 -0.00103
Sr1 0.00000 -0.00849 -0.00208
Sr2 0.00000 0.00296 -0.00005
Te1 0.00001 -0.00126 0.00004
Te2 -0.00001 0.00376 -0.00476
Te3 -0.00003 -0.00038 0.00002
Te4 0.00003 0.00268 -0.00450

Na3 moved by 0.00230 -0.01324 0.00667
F1 0.00004 0.00281 -0.00006
F2 0.00000 0.00106 -0.00010
F3 0.00553 -0.01057 0.00297
F4 0.00000 0.00135 -0.00007
Na1 -0.00002 -0.00236 0.00246
Na2 0.00098 -0.00179 0.00718
Na3 -0.01022 0.02684 -0.01125
Na4 -0.00001 -0.00074 0.00009
Na5 0.00098 -0.00203 0.00588
Na6 0.00100 0.00179 -0.00374
Na7 -0.00001 -0.00232 -0.00247
Na8 0.00097 0.00200 -0.00512
Sr1 -0.00001 -0.00583 0.00011
Sr2 0.00001 -0.00076 -0.00003
Te1 0.00040 -0.00579 0.00320
Te2 0.00017 -0.00330 0.00042
Te3 0.00016 -0.00381 0.00042
Te4 0.00003 0.00344 0.00013

Na3 moved by -0.00230 0.01324 -0.00667
F1 -0.00004 -0.00479 0.00006
F2 0.00000 0.00091 0.00010
F3 -0.00551 0.00800 -0.00297
F4 0.00000 0.00123 0.00007
Na1 0.00001 0.00125 0.00040
Na2 -0.00094 0.00292 -0.00427
Na3 0.01021 -0.02560 0.01124
Na4 0.00000 -0.00058 -0.00010
Na5 -0.00103 0.00202 -0.00593
Na6 -0.00101 -0.00186 0.00372
Na7 0.00001 0.00121 -0.00039
Na8 -0.00095 -0.00081 0.00227
Sr1 0.00001 0.00477 -0.00011
Sr2 -0.00001 0.00180 0.00003
Te1 -0.00038 0.00397 -0.00318
Te2 -0.00018 0.00561 -0.00041
Te3 -0.00022 0.00258 -0.00042
Te4 0.00003 -0.00261 -0.00013

Na5 moved by 0.00257 -0.01478 0.00000
F1 -0.00004 0.00166 0.00010
F2 -0.00004 0.00363 0.00011
F3 0.00060 -0.01156 0.00443
F4 0.00061 -0.00839 0.00379
Na1 -0.00016 -0.00998 0.00133
Na2 0.00001 -0.00201 0.00173
Na3 0.00115 0.00057 0.00428
Na4 0.00110 -0.00079 0.00424
Na5 -0.00492 0.04755 -0.01346
Na6 -0.00029 0.00815 -0.00036
Na7 0.00001 -0.00314 -0.00113
Na8 -0.00016 -0.00905 -0.00153
Sr1 -0.00001 -0.00433 -0.00002
Sr2 -0.00001 -0.00328 -0.00003
Te1 0.00113 -0.00888 -0.00174
Te2 0.00101 -0.00695 -0.00161
Te3 -0.00002 0.00299 -0.00007
Te4 0.00004 0.00381 -0.00006

Na5 moved by 0.00000 0.00000 0.01500
F1 0.00000 -0.00258 0.00001
F2 0.00000 -0.00061 0.00001
F3 0.00000 -0.00447 0.00797
F4 0.00000 -0.00124 0.00734
Na1 0.00000 -0.00076 -0.00192
Na2 0.00000 0.00022 0.00406
Na3 0.00000 -0.00482 0.00243
Na4 0.00000 -0.00609 0.00247
Na5 0.00000 0.01367 -0.04521
Na6 0.00000 -0.00037 0.01774
Na7 0.00000 -0.00089 0.00121
Na8 0.00000 0.00040 -0.00478
Sr1 0.00000 0.00152 -0.00001
Sr2 0.00000 0.00257 -0.00001
Te1 0.00001 0.00107 0.00430
Te2 -0.00001 0.00301 0.00442
Te3 -0.00003 -0.00073 -0.00002
Te4 0.00003 0.00009 -0.00001

Sr1 moved by 0.00230 -0.01324 0.00667
F1 0.00794 -0.02299 0.00377
F2 0.00000 0.00114 -0.00066
F3 -0.00003 0.00516 -0.00005
F4 0.00002 0.00293 -0.00005
Na1 0.00078 -0.00264 -0.00470
Na2 0.00001 -0.00419 -0.00071
Na3 -0.00001 -0.00465 0.00011
Na4 0.00001 -0.00194 -0.00003
Na5 -0.00001 -0.00340 -0.00181
Na6 -0.00001 -0.00343 0.00180
Na7 0.00080 -0.00751 0.00658
Na8 0.00002 -0.00467 0.00074
Sr1 -0.01196 0.05295 -0.02585
Sr2 0.00059 0.00500 0.00490
Te1 0.00002 0.00574 0.00030
Te2 0.00014 0.00803 0.00043
Te3 0.00127 -0.01579 0.00205
Te4 0.00042 -0.00974 0.01318

Sr1 moved by -0.00230 0.01324 -0.00667
F1 -0.00731 0.02099 -0.00391
F2 0.00000 0.00081 0.00071
F3 0.00002 -0.00772 0.00005
F4 -0.00002 -0.00036 0.00004
Na1 -0.00077 0.00161 0.00756
Na2 -0.00001 0.00533 0.00355
Na3 0.00001 0.00595 -0.00011
Na4 -0.00001 0.00062 0.00003
Na5 0.00001 0.00339 0.00181
Na6 0.00001 0.00341 -0.00180
Na7 -0.00075 0.00633 -0.00935
Na8 -0.00001 0.00583 -0.00360
Sr1 0.01145 -0.05454 0.02556
Sr2 -0.00061 -0.00399 -0.00505
Te1 0.00000 -0.00755 -0.00030
Te2 -0.00014 -0.00634 -0.00040
Te3 -0.00151 0.01564 -0.00201
Te4 -0.00036 0.01055 -0.01280

Te1 moved by 0.00230 -0.01324 0.00667
F1 -0.00002 -0.00501 -0.00019
F2 0.00087 -0.00733 -0.00080
F3 0.00102 0.00404 0.00733
F4 0.00048 -0.00607 -0.00047
Na1 0.00000 0.00276 0.00111
Na2 0.00115 -0.00570 0.00099
Na3 0.00039 -0.00422 0.00318
Na4 0.00017 -0.00488 0.00043
Na5 0.00094 -0.00635 0.00015
Na6 0.00090 -0.00774 0.00361
Na7 0.00001 0.00285 -0.00114
Na8 0.00120 -0.00773 0.00342
Sr1 0.00001 0.00612 0.00030
Sr2 0.00014 0.00764 0.00042
Te1 -0.00685 0.04729 -0.02446
Te2 -0.00021 -0.00473 0.00272
Te3 -0.00022 -0.00541 0.00298
Te4 0.00003 -0.00553 0.00041

Te1 moved by -0.00230 0.01324 -0.00667
F1 0.00002 0.00303 0.00019
F2 -0.00083 0.00924 0.00078
F3 -0.00102 -0.00662 -0.00733
F4 -0.00050 0.00868 0.00048
Na1 -0.00001 -0.00387 0.00175
Na2 -0.00111 0.00684 0.00184
Na3 -0.00039 0.00553 -0.00319
Na4 -0.00017 0.00403 -0.00040
Na5 -0.00098 0.00633 -0.00012
Na6 -0.00102 0.00796 -0.00387
Na7 0.00000 -0.00397 -0.00171
Na8 -0.00105 0.00864 -0.00602
Sr1 -0.00001 -0.00717 -0.00030
Sr2 -0.00014 -0.00673 -0.00042
Te1 0.00683 -0.04941 0.02443
Te2 0.00020 0.00658 -0.00278
Te3 0.00016 0.00455 -0.00292
Te4 0.00003 0.00635 -0.00042

Te3 moved by 0.00230 -0.01324 0.00667
F1 0.00018 -0.01314 -0.00084
F2 0.00083 0.00595 0.00573
F3 0.00050 -0.00826 -0.00040
F4 0.00000 -0.00213 -0.00006
Na1 -0.00002 0.00248 0.00145
Na2 0.00096 -0.00499 0.00147
Na3 0.00019 -0.00234 0.00044
Na4 0.00000 0.00237 0.00013
Na5 0.00001 0.00307 0.00028
Na6 0.00001 0.00302 -0.00029
Na7 -0.00001 0.00261 -0.00147
Na8 0.00093 -0.00662 0.00237
Sr1 0.00148 -0.01655 0.00200
Sr2 0.00039 -0.00963 0.01319
Te1 -0.00018 -0.00587 0.00293
Te2 -0.00001 -0.00502 0.00041
Te3 -0.00544 0.05700 -0.02862
Te4 0.00019 -0.00194 0.00131

Te3 moved by -0.00230 0.01324 -0.00667
F1 -0.00018 0.01100 0.00081
F2 -0.00083 -0.00398 -0.00574
F3 -0.00052 0.00573 0.00041
F4 0.00000 0.00471 0.00006
Na1 0.00001 -0.00360 0.00141
Na2 -0.00101 0.00610 0.00141
Na3 -0.00018 0.00405 -0.00041
Na4 0.00000 -0.00369 -0.00013
Na5 -0.00001 -0.00308 -0.00028
Na6 -0.00001 -0.00302 0.00029
Na7 0.00001 -0.00373 -0.00138
Na8 -0.00105 0.00795 -0.00548
Sr1 -0.00131 0.01488 -0.00206
Sr2 -0.00040 0.01066 -0.01279
Te1 0.00020 0.00409 -0.00297
Te2 -0.00001 0.00685 -0.00042
Te3 0.00539 -0.05770 0.02855
Te4 -0.00013 0.00277 -0.00128
```

## The stretched cell

Its vectors, as rows in Å, are:

```
  4.5728    0.0000    0.0000
  0.0000    0.0000    6.6449
  2.2864  -13.2124    0.0000
```

It returned this stress in GPa, positive in tension:

```
0.4317  0.0000  0.0000
0.0000  0.4308  0.0000
0.0000  0.0000  0.4331
```

So its pressure is -0.4346 GPa from the relaxed cell's 0.0028, at a volume +1.20% from it. The largest force left on an atom is 1.5 meV/Å. Its displaced cells returned these forces in eV/Å, with the shifts in Å:

```
at rest
F1 -0.00001 -0.00103 0.00000
F2 0.00001 0.00103 0.00000
F3 0.00000 -0.00131 0.00000
F4 0.00000 0.00131 0.00000
Na1 0.00000 -0.00055 0.00142
Na2 0.00000 0.00055 0.00142
Na3 0.00000 0.00071 0.00000
Na4 0.00000 -0.00071 0.00000
Na5 0.00000 0.00000 0.00000
Na6 0.00000 0.00000 0.00000
Na7 0.00000 -0.00055 -0.00142
Na8 0.00000 0.00055 -0.00142
Sr1 0.00001 -0.00043 0.00000
Sr2 -0.00001 0.00043 0.00000
Te1 0.00001 -0.00095 0.00000
Te2 -0.00001 0.00095 0.00000
Te3 -0.00003 -0.00038 0.00000
Te4 0.00003 0.00038 0.00000

F1 moved by 0.00229 -0.01324 0.00666
F1 -0.00903 0.06075 -0.02353
F2 0.00001 0.00071 0.00000
F3 0.00006 -0.00565 0.00002
F4 0.00000 0.00078 0.00042
Na1 0.00044 -0.00912 -0.00078
Na2 0.00000 0.00239 0.00274
Na3 0.00004 0.00448 -0.00006
Na4 0.00000 -0.00067 -0.00010
Na5 -0.00004 0.00228 0.00141
Na6 -0.00004 0.00237 -0.00140
Na7 0.00042 -0.02110 0.01656
Na8 -0.00001 0.00239 -0.00273
Sr1 0.00637 -0.02161 0.00416
Sr2 -0.00001 0.00061 -0.00061
Te1 -0.00001 -0.00493 -0.00018
Te2 0.00082 -0.00713 -0.00080
Te3 0.00014 -0.01189 -0.00076
Te4 0.00083 0.00533 0.00563

F1 moved by -0.00229 0.01324 -0.00666
F1 0.00960 -0.06147 0.02149
F2 0.00001 0.00132 0.00000
F3 -0.00005 0.00303 -0.00002
F4 0.00000 0.00185 -0.00041
Na1 -0.00045 0.00804 0.00355
Na2 0.00001 -0.00128 0.00009
Na3 -0.00003 -0.00306 0.00006
Na4 0.00000 -0.00077 0.00009
Na5 0.00003 -0.00229 -0.00140
Na6 0.00003 -0.00237 0.00139
Na7 -0.00047 0.01844 -0.01746
Na8 0.00000 -0.00128 -0.00010
Sr1 -0.00692 0.02084 -0.00402
Sr2 0.00000 0.00027 0.00063
Te1 0.00002 0.00303 0.00018
Te2 -0.00081 0.00899 0.00078
Te3 -0.00018 0.01128 0.00081
Te4 -0.00078 -0.00458 -0.00566

F3 moved by 0.00229 -0.01324 0.00666
F1 0.00005 -0.00536 0.00002
F2 0.00001 0.00049 0.00043
F3 -0.00901 0.04617 -0.02227
F4 0.00000 0.00078 0.00029
Na1 -0.00002 0.00165 0.00013
Na2 0.00054 -0.01039 0.00766
Na3 0.00485 -0.00875 0.00306
Na4 0.00000 -0.00064 -0.00007
Na5 0.00056 -0.00851 0.00359
Na6 0.00056 -0.00649 0.00158
Na7 -0.00003 0.00158 -0.00012
Na8 0.00054 -0.00631 -0.00048
Sr1 -0.00002 0.00593 -0.00005
Sr2 0.00001 0.00200 -0.00004
Te1 0.00100 0.00440 0.00721
Te2 0.00046 -0.00626 -0.00046
Te3 0.00047 -0.00726 -0.00042
Te4 0.00003 -0.00304 -0.00006

F3 moved by -0.00229 0.01324 -0.00666
F1 -0.00007 0.00331 -0.00002
F2 0.00001 0.00157 -0.00041
F3 0.00903 -0.04870 0.02216
F4 0.00000 0.00183 -0.00030
Na1 0.00002 -0.00276 0.00271
Na2 -0.00055 0.01035 -0.00365
Na3 -0.00486 0.01017 -0.00306
Na4 0.00000 -0.00077 0.00007
Na5 -0.00055 0.00956 -0.00465
Na6 -0.00056 0.00660 -0.00147
Na7 0.00002 -0.00269 -0.00272
Na8 -0.00055 0.00732 -0.00247
Sr1 0.00003 -0.00679 0.00005
Sr2 -0.00002 -0.00116 0.00004
Te1 -0.00098 -0.00630 -0.00721
Te2 -0.00049 0.00820 0.00049
Te3 -0.00051 0.00645 0.00040
Te4 0.00003 0.00381 0.00006

Na1 moved by 0.00256 -0.01478 0.00000
F1 0.00051 -0.01652 -0.01192
F2 0.00000 0.00308 0.00000
F3 -0.00002 0.00111 -0.00008
F4 0.00060 -0.00857 -0.00425
Na1 -0.00455 0.04791 0.02281
Na2 0.00000 -0.00123 0.00075
Na3 -0.00001 -0.00127 0.00003
Na4 0.00104 -0.00116 -0.00403
Na5 -0.00016 -0.00926 0.00017
Na6 0.00001 -0.00257 -0.00031
Na7 -0.00027 0.00721 -0.00089
Na8 0.00000 -0.00125 -0.00076
Sr1 0.00082 -0.00532 -0.00508
Sr2 0.00001 -0.00502 0.00046
Te1 0.00001 0.00282 0.00010
Te2 0.00113 -0.00678 0.00163
Te3 -0.00004 0.00311 0.00013
Te4 0.00090 -0.00628 0.00125

Na1 moved by -0.00256 0.01478 0.00000
F1 -0.00049 0.01511 0.01288
F2 0.00001 -0.00102 0.00000
F3 0.00003 -0.00374 0.00007
F4 -0.00062 0.01061 0.00362
Na1 0.00453 -0.04899 -0.02034
Na2 0.00000 0.00234 0.00208
Na3 0.00002 0.00269 -0.00003
Na4 -0.00101 -0.00023 0.00399
Na5 0.00015 0.00908 -0.00017
Na6 -0.00002 0.00258 0.00031
Na7 0.00026 -0.00832 -0.00194
Na8 0.00000 0.00235 -0.00208
Sr1 -0.00085 0.00449 0.00518
Sr2 -0.00002 0.00590 -0.00048
Te1 0.00000 -0.00472 -0.00009
Te2 -0.00104 0.00859 -0.00151
Te3 -0.00001 -0.00388 -0.00013
Te4 -0.00094 0.00716 -0.00137

Na1 moved by 0.00000 0.00000 0.01500
F1 -0.00001 0.01041 0.01726
F2 0.00001 0.00252 0.00001
F3 0.00000 0.00016 0.00001
F4 0.00000 0.00362 0.00717
Na1 0.00000 -0.02272 -0.05176
Na2 0.00000 -0.00012 0.00181
Na3 0.00000 -0.00047 -0.00001
Na4 0.00000 0.00447 0.00224
Na5 0.00000 0.00013 -0.00330
Na6 0.00000 0.00029 0.00262
Na7 0.00000 -0.00002 0.01546
Na8 0.00000 -0.00012 -0.00181
Sr1 0.00001 0.00746 0.00200
Sr2 0.00000 -0.00202 0.00003
Te1 0.00001 -0.00060 -0.00004
Te2 -0.00001 -0.00145 0.00444
Te3 -0.00003 -0.00040 -0.00003
Te4 0.00003 -0.00115 0.00391

Na1 moved by 0.00000 0.00000 -0.01500
F1 -0.00001 -0.01131 -0.01613
F2 0.00001 -0.00047 -0.00001
F3 0.00000 -0.00278 -0.00001
F4 0.00000 -0.00165 -0.00779
Na1 0.00000 0.02108 0.05409
Na2 0.00000 0.00123 0.00102
Na3 0.00000 0.00189 0.00001
Na4 0.00000 -0.00593 -0.00221
Na5 0.00000 -0.00009 0.00330
Na6 0.00000 -0.00030 -0.00262
Na7 0.00000 -0.00108 -0.01831
Na8 0.00000 0.00122 -0.00103
Sr1 0.00001 -0.00827 -0.00203
Sr2 -0.00001 0.00287 -0.00003
Te1 0.00001 -0.00130 0.00004
Te2 -0.00001 0.00323 -0.00431
Te3 -0.00003 -0.00036 0.00003
Te4 0.00003 0.00202 -0.00403

Na3 moved by 0.00229 -0.01324 0.00666
F1 0.00003 0.00274 -0.00006
F2 0.00001 0.00107 -0.00010
F3 0.00486 -0.01077 0.00306
F4 0.00000 0.00137 -0.00007
Na1 -0.00001 -0.00234 0.00246
Na2 0.00095 -0.00167 0.00702
Na3 -0.00942 0.02486 -0.01046
Na4 -0.00001 -0.00078 0.00008
Na5 0.00094 -0.00192 0.00570
Na6 0.00095 0.00173 -0.00364
Na7 -0.00002 -0.00231 -0.00247
Na8 0.00093 0.00197 -0.00502
Sr1 -0.00001 -0.00572 0.00011
Sr2 0.00000 -0.00080 -0.00003
Te1 0.00041 -0.00592 0.00239
Te2 0.00018 -0.00231 0.00044
Te3 0.00017 -0.00264 0.00046
Te4 0.00003 0.00343 0.00012

Na3 moved by -0.00229 0.01324 -0.00666
F1 -0.00005 -0.00479 0.00006
F2 0.00001 0.00097 0.00009
F3 -0.00484 0.00815 -0.00306
F4 0.00000 0.00125 0.00007
Na1 0.00001 0.00124 0.00038
Na2 -0.00089 0.00278 -0.00413
Na3 0.00940 -0.02352 0.01045
Na4 0.00000 -0.00065 -0.00009
Na5 -0.00099 0.00192 -0.00576
Na6 -0.00097 -0.00181 0.00362
Na7 0.00001 0.00121 -0.00037
Na8 -0.00091 -0.00080 0.00219
Sr1 0.00002 0.00485 -0.00010
Sr2 -0.00001 0.00165 0.00004
Te1 -0.00040 0.00402 -0.00238
Te2 -0.00019 0.00465 -0.00044
Te3 -0.00022 0.00151 -0.00045
Te4 0.00003 -0.00266 -0.00013

Na5 moved by 0.00256 -0.01478 0.00000
F1 -0.00005 0.00158 0.00009
F2 -0.00003 0.00362 0.00010
F3 0.00062 -0.01027 0.00303
F4 0.00062 -0.00711 0.00247
Na1 -0.00015 -0.00963 0.00131
Na2 0.00002 -0.00202 0.00171
Na3 0.00110 0.00064 0.00412
Na4 0.00105 -0.00081 0.00407
Na5 -0.00462 0.04360 -0.01130
Na6 -0.00027 0.00807 -0.00036
Na7 0.00001 -0.00313 -0.00113
Na8 -0.00016 -0.00871 -0.00153
Sr1 -0.00001 -0.00418 -0.00002
Sr2 -0.00002 -0.00332 -0.00002
Te1 0.00099 -0.00858 -0.00128
Te2 0.00088 -0.00657 -0.00115
Te3 -0.00002 0.00303 -0.00006
Te4 0.00004 0.00380 -0.00005

Na5 moved by 0.00000 0.00000 0.01500
F1 -0.00001 -0.00261 0.00001
F2 0.00001 -0.00056 0.00001
F3 0.00000 -0.00307 0.00663
F4 0.00000 0.00013 0.00606
Na1 0.00000 -0.00074 -0.00188
Na2 0.00000 0.00023 0.00404
Na3 0.00000 -0.00461 0.00235
Na4 0.00000 -0.00599 0.00238
Na5 0.00000 0.01147 -0.04126
Na6 0.00000 -0.00037 0.01720
Na7 0.00000 -0.00087 0.00120
Na8 0.00000 0.00040 -0.00472
Sr1 0.00001 0.00162 -0.00001
Sr2 -0.00001 0.00247 -0.00001
Te1 0.00001 0.00058 0.00395
Te2 -0.00001 0.00259 0.00407
Te3 -0.00003 -0.00072 -0.00002
Te4 0.00003 0.00005 -0.00002

Sr1 moved by 0.00229 -0.01324 0.00666
F1 0.00693 -0.02228 0.00403
F2 0.00001 0.00119 -0.00060
F3 -0.00003 0.00506 -0.00005
F4 0.00001 0.00289 -0.00004
Na1 0.00076 -0.00259 -0.00463
Na2 0.00002 -0.00412 -0.00073
Na3 -0.00001 -0.00458 0.00011
Na4 0.00001 -0.00194 -0.00004
Na5 -0.00001 -0.00336 -0.00181
Na6 -0.00001 -0.00338 0.00180
Na7 0.00077 -0.00729 0.00646
Na8 0.00002 -0.00453 0.00075
Sr1 -0.01069 0.04986 -0.02409
Sr2 0.00054 0.00479 0.00454
Te1 0.00002 0.00565 0.00029
Te2 0.00014 0.00843 0.00043
Te3 0.00107 -0.01391 0.00216
Te4 0.00046 -0.00991 0.01141

Sr1 moved by -0.00229 0.01324 -0.00666
F1 -0.00637 0.02018 -0.00415
F2 0.00001 0.00085 0.00064
F3 0.00003 -0.00766 0.00005
F4 -0.00002 -0.00027 0.00004
Na1 -0.00074 0.00158 0.00747
Na2 -0.00001 0.00524 0.00356
Na3 0.00002 0.00599 -0.00010
Na4 -0.00001 0.00052 0.00004
Na5 0.00001 0.00335 0.00181
Na6 0.00001 0.00336 -0.00180
Na7 -0.00073 0.00613 -0.00922
Na8 -0.00002 0.00568 -0.00359
Sr1 0.01022 -0.05122 0.02383
Sr2 -0.00057 -0.00398 -0.00467
Te1 0.00000 -0.00754 -0.00029
Te2 -0.00014 -0.00664 -0.00041
Te3 -0.00128 0.01378 -0.00213
Te4 -0.00041 0.01067 -0.01107

Te1 moved by 0.00229 -0.01324 0.00666
F1 -0.00003 -0.00501 -0.00018
F2 0.00084 -0.00706 -0.00080
F3 0.00099 0.00404 0.00721
F4 0.00046 -0.00590 -0.00047
Na1 0.00001 0.00279 0.00109
Na2 0.00099 -0.00562 0.00128
Na3 0.00041 -0.00426 0.00238
Na4 0.00018 -0.00397 0.00045
Na5 0.00082 -0.00625 0.00040
Na6 0.00078 -0.00723 0.00306
Na7 0.00000 0.00287 -0.00112
Na8 0.00103 -0.00714 0.00271
Sr1 0.00002 0.00617 0.00029
Sr2 0.00014 0.00790 0.00042
Te1 -0.00625 0.04410 -0.02264
Te2 -0.00021 -0.00457 0.00268
Te3 -0.00022 -0.00526 0.00285
Te4 0.00003 -0.00560 0.00040

Te1 moved by -0.00229 0.01324 -0.00666
F1 0.00001 0.00295 0.00018
F2 -0.00079 0.00905 0.00078
F3 -0.00099 -0.00666 -0.00721
F4 -0.00049 0.00855 0.00048
Na1 -0.00001 -0.00388 0.00175
Na2 -0.00094 0.00674 0.00153
Na3 -0.00040 0.00568 -0.00239
Na4 -0.00018 0.00298 -0.00043
Na5 -0.00085 0.00623 -0.00037
Na6 -0.00089 0.00744 -0.00330
Na7 -0.00001 -0.00397 -0.00171
Na8 -0.00091 0.00804 -0.00531
Sr1 0.00000 -0.00702 -0.00029
Sr2 -0.00015 -0.00718 -0.00042
Te1 0.00623 -0.04629 0.02262
Te2 0.00020 0.00649 -0.00273
Te3 0.00016 0.00446 -0.00278
Te4 0.00003 0.00636 -0.00040

Te3 moved by 0.00229 -0.01324 0.00666
F1 0.00015 -0.01269 -0.00080
F2 0.00081 0.00598 0.00564
F3 0.00048 -0.00814 -0.00041
F4 0.00000 -0.00211 -0.00006
Na1 -0.00001 0.00252 0.00142
Na2 0.00081 -0.00488 0.00179
Na3 0.00020 -0.00119 0.00047
Na4 0.00000 0.00233 0.00012
Na5 0.00001 0.00308 0.00029
Na6 0.00001 0.00303 -0.00031
Na7 -0.00002 0.00264 -0.00145
Na8 0.00076 -0.00596 0.00163
Sr1 0.00126 -0.01456 0.00212
Sr2 0.00042 -0.00987 0.01142
Te1 -0.00018 -0.00579 0.00279
Te2 -0.00001 -0.00502 0.00040
Te3 -0.00488 0.05266 -0.02643
Te4 0.00019 -0.00202 0.00136

Te3 moved by -0.00229 0.01324 -0.00666
F1 -0.00017 0.01048 0.00077
F2 -0.00079 -0.00393 -0.00565
F3 -0.00049 0.00557 0.00042
F4 0.00000 0.00473 0.00006
Na1 0.00001 -0.00363 0.00141
Na2 -0.00084 0.00598 0.00107
Na3 -0.00019 0.00296 -0.00044
Na4 0.00000 -0.00375 -0.00013
Na5 -0.00001 -0.00308 -0.00029
Na6 -0.00001 -0.00303 0.00031
Na7 0.00001 -0.00375 -0.00139
Na8 -0.00088 0.00726 -0.00470
Sr1 -0.00109 0.01313 -0.00217
Sr2 -0.00044 0.01071 -0.01106
Te1 0.00019 0.00393 -0.00284
Te2 -0.00001 0.00693 -0.00040
Te3 0.00483 -0.05329 0.02637
Te4 -0.00013 0.00279 -0.00134
```

## The modes' shifts

Each relaxed mode's eigenvector was applied to the two cells' dynamical matrices, which gives its frequency in each to first order and keeps the modes paired. The bulk modulus from the two cells is 0.8947/0.02400 = 37.3 GPa. For the highest mode the slope is (319.47 − 308.41)/0.8947 = 12.36 cm⁻¹ per GPa, and its Grüneisen parameter, the modulus times the slope over the frequency, is 37.3 × 12.36/313.9 = 1.47. An error bar is half the difference between the slopes from squeezing and from stretching, so it holds both the noise and the curvature.

| cm⁻¹ | Symmetry | Squeezed | Stretched | Slope (cm⁻¹ per GPa) | Grüneisen parameter | Kinetic energy and motion |
| --- | --- | --- | --- | --- | --- | --- |
| 50.67 | B3g | 51.05 | 50.27 | 0.87 ± 0.03 | 0.64 | Te 57%, Na 19% |
| 56.67 | B1g | 58.00 | 55.34 | 2.98 ± 0.08 | 1.96 | Te 72% |
| 59.85 | B1u | 60.88 | 58.85 | 2.28 ± 0.05 | 1.42 | Te 60%, Sr 23% |
| 59.88 | B3u | 61.03 | 58.75 | 2.55 ± 0.04 | 1.59 | Te 77% |
| 68.88 | B2u | 70.61 | 67.19 | 3.83 ± 0.08 | 2.07 | Te 70%, Sr 27% |
| 69.45 | B1g | 70.81 | 68.12 | 3.01 ± 0.06 | 1.61 | Te 89% |
| 74.54 | Ag | 75.14 | 73.95 | 1.33 ± 0.02 | 0.66 | Te 47%, Sr 46% |
| 82.41 | Ag | 83.85 | 81.00 | 3.19 ± 0.06 | 1.44 | Te 95% |
| 82.89 | B3g | 84.13 | 81.68 | 2.75 ± 0.06 | 1.24 | Te 79% |
| 88.44 | B1g | 89.94 | 86.97 | 3.31 ± 0.07 | 1.40 | Sr 62%, Te 29% |
| 90.20 | B3u | 91.93 | 88.50 | 3.83 ± 0.07 | 1.58 | Sr 56%, Te 34% |
| 95.63 | B1u | 98.34 | 92.91 | 6.07 ± 0.17 | 2.37 | Na 88% |
| 96.85 | Ag | 99.43 | 94.30 | 5.74 ± 0.13 | 2.21 | Te 47%, Sr 43% |
| 110.35 | B2u | 113.39 | 107.36 | 6.74 ± 0.14 | 2.28 | Te 56%, Sr 24%, Na 18% |
| 111.85 | B3g | 114.61 | 109.10 | 6.17 ± 0.16 | 2.05 | Na 69%, Sr 22% |
| 116.41 | B1u | 119.04 | 113.81 | 5.85 ± 0.13 | 1.87 | Na 54%, Te 35% |
| 120.54 | B1u | 123.18 | 117.91 | 5.89 ± 0.16 | 1.82 | Te 39%, Sr 39%, Na 22% |
| 120.96 | B3u | 123.28 | 118.69 | 5.13 ± 0.10 | 1.58 | Na 54%, Te 33% |
| 124.52 | B3g | 127.61 | 121.47 | 6.86 ± 0.17 | 2.05 | Te 42%, Na 35% |
| 128.63 | B1u | 131.43 | 125.85 | 6.23 ± 0.15 | 1.81 | Na 86% |
| 131.06 | B2u | 133.99 | 128.20 | 6.47 ± 0.11 | 1.84 | Na 85% |
| 131.67 | B3g | 134.69 | 128.69 | 6.71 ± 0.15 | 1.90 | Na 59%, Sr 28% |
| 133.34 | B1g | 135.42 | 131.30 | 4.61 ± 0.08 | 1.29 | Na 67%, F 19% |
| 136.32 | Ag | 140.10 | 132.63 | 8.35 ± 0.14 | 2.28 | Na 88% |
| 139.66 | Au | 142.06 | 137.30 | 5.33 ± 0.10 | 1.42 | Na 100% |
| 143.24 | B2g | 145.83 | 140.68 | 5.75 ± 0.14 | 1.50 | Na 100% |
| 145.12 | B2u | 147.51 | 142.78 | 5.29 ± 0.11 | 1.36 | Na 56%, Sr 17% |
| 147.40 | Au | 149.77 | 145.08 | 5.25 ± 0.09 | 1.33 | Na 100% |
| 151.79 | B3u | 154.32 | 149.32 | 5.59 ± 0.10 | 1.37 | Na 95% |
| 158.50 | B1u | 160.64 | 156.42 | 4.72 ± 0.07 | 1.11 | Na 62%, F 32% |
| 167.93 | Ag | 170.86 | 165.05 | 6.50 ± 0.14 | 1.44 | Na 72%, F 21% |
| 167.99 | B3g | 169.18 | 166.82 | 2.64 ± 0.06 | 0.59 | Na 59%, F 31% |
| 180.07 | B1g | 181.61 | 178.53 | 3.44 ± 0.09 | 0.71 | Na 75%, F 24% |
| 193.10 | B1u | 195.48 | 190.76 | 5.28 ± 0.10 | 1.02 | Na 84%, F 16% |
| 196.43 | B3u | 197.92 | 194.97 | 3.29 ± 0.08 | 0.62 | Na 75%, F 25% |
| 201.32 | B2u | 202.86 | 199.81 | 3.40 ± 0.07 | 0.63 | Na 68%, F 31% |
| 203.30 | B2u | 206.06 | 200.59 | 6.10 ± 0.13 | 1.12 | Na 85% |
| 230.47 | B3g | 235.20 | 225.86 | 10.44 ± 0.17 | 1.69 | F 95%; stretches Na–F |
| 231.43 | Ag | 234.75 | 228.17 | 7.35 ± 0.13 | 1.18 | Na 49%, F 44% |
| 238.57 | B1u | 245.35 | 231.94 | 14.98 ± 0.27 | 2.34 | F 80%, Na 19%; stretches Na–F |
| 242.46 | Ag | 246.01 | 238.99 | 7.85 ± 0.14 | 1.21 | F 67%, Na 31%; stretches Na–F |
| 243.64 | B2u | 247.41 | 239.98 | 8.31 ± 0.13 | 1.27 | Na 74%, F 23% |
| 262.91 | B3u | 269.85 | 256.00 | 15.49 ± 0.41 | 2.20 | F 87% |
| 263.45 | B1g | 270.40 | 256.53 | 15.50 ± 0.40 | 2.19 | F 87% |
| 267.14 | B2u | 274.37 | 260.05 | 16.00 ± 0.31 | 2.23 | F 61%, Na 36%; stretches Na–F |
| 280.53 | B3g | 286.38 | 274.75 | 13.00 ± 0.30 | 1.73 | Na 51%, F 49%; stretches Na–F |
| 282.30 | B1u | 288.54 | 276.14 | 13.86 ± 0.31 | 1.83 | Na 53%, F 47%; stretches Na–F |
| 289.94 | B1g | 296.57 | 283.36 | 14.76 ± 0.38 | 1.90 | F 56%, Na 44%; stretches Na–F |
| 290.24 | B3u | 296.89 | 283.63 | 14.82 ± 0.39 | 1.90 | F 56%, Na 44%; stretches Na–F |
| 309.07 | B2u | 314.31 | 303.92 | 11.62 ± 0.25 | 1.40 | Na 55%, F 44%; stretches Na–F |
| 313.90 | Ag | 319.47 | 308.41 | 12.36 ± 0.26 | 1.47 | F 52%, Na 47%; stretches Na–F |

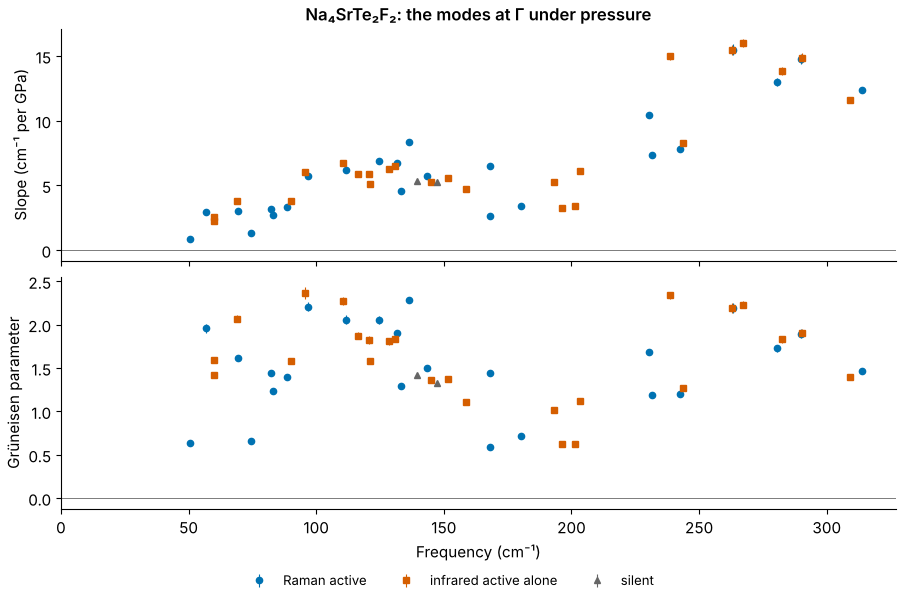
The slope with pressure (top) and the Grüneisen parameter (bottom) of each mode at Γ of polymorph F1 of Na4SrTe2F2. An error bar is half the difference between the slopes from squeezing and from stretching.

The error bars are numerical, and rounded up. They leave out the functional's own error, which is usually the larger, and all effects of temperature.

```
Our DFT code, r²SCAN+rVV10, the forces in the squeezed cell: 18 atoms (Cmcm at rest), 5×4×2 k-points, 500 eV, 3 s (median of 19 runs) on one NVIDIA H100 GPU
Our DFT code, r²SCAN+rVV10, the forces in the stretched cell: 18 atoms (Cmcm at rest), 5×4×2 k-points, 500 eV, 3 s (median of 19 runs) on one NVIDIA H100 GPU
```
